# The orderings of Lu6GeAu on framework F1

Lu6GeAu is treated as an alloy, with no charges. This lists ways in which its elements can be arranged on one framework, each relaxed, atoms and cell together. These energies come from a learned interatomic potential, not from DFT, and are for static structures at zero pressure.

Framework F1 was taken from state S1. In its cell of 64 atoms, Ge and Au share sites, which gives 12870 arrangements. With the shared sites taken as alike it has space group Pnma, and 32 symmetry operations map the cell on itself. Symmetry leaves 457 distinct ones, and all were relaxed.

The mean cell, in Å and degrees: a 11.685, b 11.684, c 14.374, α 72.1, β 72.1, γ 104.1
Its other atoms, in fractional coordinates:
Lu 0.763 0.459 0.209
Lu 0.710 0.014 0.707
Lu 0.720 0.417 0.793
Lu 0.168 0.472 0.293
Lu 0.853 0.353 0.563
Lu 0.955 0.955 0.313
Lu 0.668 0.167 0.438
Lu 0.020 0.021 0.685
Lu 0.705 0.902 0.959
Lu 0.652 0.455 0.458
Lu 0.956 0.151 0.457
Lu 0.402 0.207 0.956
Lu 0.913 0.108 0.042
Lu 0.360 0.163 0.542
Lu 0.663 0.858 0.543
Lu 0.611 0.415 0.042
Lu 0.960 0.263 0.207
Lu 0.513 0.209 0.707
Lu 0.916 0.220 0.793
Lu 0.973 0.667 0.292
Lu 0.707 0.707 0.814
Lu 0.416 0.917 0.935
Lu 0.271 0.272 0.185
Lu 0.103 0.602 0.064
Lu 0.264 0.961 0.207
Lu 0.209 0.514 0.707
Lu 0.220 0.917 0.792
Lu 0.667 0.973 0.292
Lu 0.352 0.853 0.564
Lu 0.456 0.456 0.314
Lu 0.168 0.668 0.438
Lu 0.517 0.517 0.688
Lu 0.207 0.402 0.956
Lu 0.151 0.956 0.457
Lu 0.456 0.652 0.458
Lu 0.902 0.705 0.959
Lu 0.414 0.611 0.043
Lu 0.858 0.662 0.543
Lu 0.163 0.360 0.542
Lu 0.108 0.913 0.042
Lu 0.459 0.765 0.209
Lu 0.014 0.710 0.708
Lu 0.417 0.720 0.793
Lu 0.473 0.169 0.292
Lu 0.205 0.206 0.813
Lu 0.918 0.417 0.935
Lu 0.769 0.769 0.187
Lu 0.603 0.105 0.063
The shared sites:
1 0.134 0.134 0.095
2 0.644 0.144 0.845
3 0.977 0.977 0.904
4 0.742 0.242 0.153
5 0.897 0.395 0.345
6 0.882 0.882 0.596
7 0.489 0.988 0.656
8 0.228 0.228 0.404
9 0.632 0.633 0.096
10 0.145 0.644 0.846
11 0.479 0.479 0.906
12 0.242 0.742 0.153
13 0.395 0.897 0.345
14 0.382 0.382 0.595
15 0.988 0.489 0.656
16 0.728 0.727 0.405

Each line gives the elements on the shared sites in that order, the space group before relaxing if it isn't P1, the number of arrangements that symmetry makes the same as this one, the relaxed volume in Å³/atom, and the energy in meV per atom above the lowest state of Lu6GeAu that the search found. These are the 100 lowest of the 457, in no order.

Ge Au Ge Au Ge Ge Au Au Au Ge Ge Au Au Ge Ge Au, ×32, 25.76, +4.2
Au Au Au Ge Ge Ge Ge Au Au Ge Ge Au Au Ge Ge Au, ×32, 25.76, +4.4
Au Au Au Ge Ge Au Ge Ge Ge Au Ge Au Ge Au Ge Au, ×32, 25.77, +5.1
Ge Ge Au Au Ge Au Ge Ge Ge Au Au Au Ge Au Ge Au, ×32, 25.78, +4.4
Ge Ge Ge Au Au Ge Ge Au Au Ge Au Au Au Ge Ge Au, Cm, ×16, 25.75, +4.1
Ge Au Ge Ge Ge Au Au Ge Ge Au Ge Au Au Au Au Ge, Cm, ×16, 25.75, +4.4
Au Ge Ge Ge Au Au Ge Au Ge Au Ge Au Au Ge Ge Au, ×32, 25.76, +4.4
Au Ge Au Au Ge Ge Ge Au Au Ge Au Au Ge Ge Ge Au, Pm, ×8, 25.76, +4.3
Au Ge Ge Au Ge Ge Au Au Au Ge Ge Au Au Ge Ge Au, Cm, ×16, 25.75, +2.9
Au Ge Ge Au Ge Ge Au Ge Au Ge Ge Au Au Ge Au Au, ×32, 25.77, +4.6
Au Ge Au Au Ge Au Ge Au Au Ge Ge Au Ge Ge Ge Au, Cm, ×16, 25.77, +4.4
Ge Au Au Au Ge Au Ge Ge Au Ge Ge Au Ge Au Ge Au, ×32, 25.77, +4.5
Ge Au Ge Au Au Ge Ge Au Ge Au Ge Au Au Ge Ge Au, Pm, ×8, 25.76, +4.9
Au Ge Ge Au Ge Ge Au Ge Au Au Ge Au Ge Au Ge Au, P-1, ×16, 25.77, +4.9
Ge Au Ge Au Ge Ge Ge Au Au Ge Au Au Au Ge Ge Au, ×32, 25.76, +4.4
Au Ge Ge Au Ge Ge Ge Ge Au Ge Au Au Au Au Ge Au, ×32, 25.76, +5.0
Au Au Ge Ge Au Ge Au Ge Ge Ge Ge Au Au Ge Au Au, ×32, 25.77, +4.8
Ge Au Ge Au Ge Ge Ge Ge Au Ge Au Au Au Ge Au Au, ×32, 25.76, +5.1
Au Au Ge Au Ge Au Ge Ge Au Ge Ge Au Ge Au Ge Au, ×32, 25.78, +5.1
Ge Ge Ge Au Ge Au Ge Au Au Au Ge Au Au Ge Ge Au, ×32, 25.76, +4.7
Ge Ge Ge Ge Au Ge Au Au Au Ge Au Au Au Ge Ge Au, ×32, 25.76, +4.3
Au Au Ge Ge Ge Ge Ge Au Au Au Ge Au Au Ge Ge Au, Cm, ×16, 25.77, +3.3
Au Au Au Ge Ge Au Ge Ge Au Au Au Ge Ge Ge Ge Au, Cm, ×16, 25.75, +4.5
Au Ge Ge Ge Au Ge Au Ge Ge Ge Au Au Au Au Ge Au, ×32, 25.76, +5.1
Ge Au Au Ge Ge Au Au Ge Ge Au Au Au Au Ge Ge Ge, ×32, 25.74, +2.6
Au Au Ge Au Ge Ge Ge Au Au Ge Ge Au Au Ge Ge Au, Cm, ×16, 25.73, +0.7
Au Ge Ge Ge Ge Ge Ge Au Au Au Au Au Au Ge Ge Au, ×32, 25.76, +4.3
Ge Au Au Ge Ge Ge Au Ge Au Au Ge Au Ge Au Ge Au, ×32, 25.76, +5.1
Au Au Au Ge Ge Au Au Ge Ge Ge Au Au Au Ge Ge Ge, ×32, 25.77, +5.1
Au Ge Ge Au Ge Au Ge Au Au Ge Au Au Ge Ge Ge Au, Cm, ×16, 25.77, +4.3
Ge Ge Ge Ge Au Au Au Au Ge Au Ge Au Au Ge Ge Au, ×32, 25.75, +4.7
Ge Ge Ge Ge Au Ge Au Ge Au Au Ge Au Au Ge Au Au, ×32, 25.77, +5.0
Au Au Ge Au Ge Ge Ge Ge Au Ge Ge Au Au Au Ge Au, ×32, 25.75, +3.8
Au Ge Ge Ge Au Ge Au Ge Ge Ge Au Au Au Ge Au Au, ×32, 25.77, +4.9
Au Ge Ge Ge Au Au Au Au Ge Ge Ge Au Au Ge Ge Au, ×32, 25.74, +3.0
Ge Au Ge Au Ge Au Ge Au Au Ge Au Au Ge Ge Ge Au, ×32, 25.77, +4.5
Au Au Ge Au Ge Ge Ge Au Au Au Ge Au Ge Ge Ge Au, P21/m, ×4, 25.75, +1.0
Au Au Au Au Ge Ge Ge Ge Au Au Au Au Ge Ge Ge Ge, Pmc21, ×4, 25.71, 0.0
Ge Au Au Au Ge Ge Ge Au Ge Au Au Au Ge Ge Ge Au, Pm, ×8, 25.79, +5.1
Au Ge Ge Ge Ge Ge Au Au Au Au Ge Au Au Ge Ge Au, Cm, ×16, 25.77, +4.8
Au Au Ge Ge Ge Ge Au Au Au Au Ge Au Ge Ge Ge Au, Cm, ×16, 25.78, +4.8
Au Au Au Ge Ge Ge Ge Au Au Ge Au Au Ge Ge Ge Au, Cm, ×16, 25.76, +4.5
Ge Au Au Au Ge Au Ge Ge Ge Au Ge Au Ge Au Ge Au, Cm, ×16, 25.77, +4.0
Au Ge Ge Ge Au Au Ge Au Ge Ge Au Au Au Ge Ge Au, ×32, 25.75, +4.7
Au Ge Ge Ge Au Ge Ge Ge Au Ge Au Au Au Ge Au Au, ×32, 25.76, +4.1
Au Au Au Ge Ge Ge Ge Ge Ge Au Ge Au Au Au Ge Au, ×32, 25.77, +5.2
Ge Au Au Ge Ge Au Au Ge Au Au Au Ge Ge Ge Ge Au, ×32, 25.75, +4.8
Au Ge Ge Ge Au Au Ge Au Au Ge Ge Au Au Ge Ge Au, ×32, 25.75, +2.8
Au Ge Ge Au Ge Ge Ge Ge Au Au Au Au Au Ge Ge Au, P-1, ×16, 25.75, +3.4
Au Au Ge Au Ge Ge Ge Ge Au Au Au Au Ge Ge Ge Au, Cm, ×16, 25.74, +1.7
Ge Au Au Au Au Au Ge Ge Au Ge Ge Au Ge Ge Ge Au, ×32, 25.76, +5.0
Au Au Ge Ge Ge Au Ge Au Ge Ge Ge Au Au Ge Au Au, ×32, 25.76, +5.1
Au Au Ge Au Ge Au Ge Ge Au Au Ge Au Ge Ge Ge Au, Cm, ×16, 25.77, +3.2
Ge Au Ge Au Au Ge Au Ge Au Ge Ge Au Au Ge Ge Au, ×32, 25.74, +4.2
Ge Ge Au Ge Au Au Au Ge Ge Ge Au Ge Au Au Ge Au, ×32, 25.76, +3.4
Ge Ge Au Ge Ge Au Au Ge Au Ge Au Au Au Au Ge Ge, ×32, 25.78, +5.1
Au Ge Au Ge Au Ge Ge Ge Au Au Ge Au Au Ge Ge Au, ×32, 25.76, +5.1
Ge Au Au Au Ge Ge Au Ge Ge Au Au Au Ge Ge Ge Au, ×32, 25.78, +5.1
Ge Au Au Au Ge Ge Au Ge Au Au Ge Au Ge Ge Ge Au, ×32, 25.77, +4.0
Au Au Au Au Ge Ge Au Ge Au Ge Ge Au Ge Ge Ge Au, ×32, 25.75, +3.8
Au Au Ge Ge Ge Ge Ge Au Au Ge Ge Au Au Au Ge Au, ×32, 25.77, +4.7
Au Ge Ge Au Ge Ge Au Ge Au Au Ge Au Au Ge Ge Au, ×32, 25.76, +4.0
Au Au Ge Au Ge Ge Au Ge Au Au Ge Au Ge Ge Ge Au, ×32, 25.76, +3.0
Au Ge Au Au Ge Au Ge Ge Ge Au Au Au Ge Ge Ge Au, ×32, 25.76, +4.9
Au Ge Au Au Ge Au Ge Ge Au Au Ge Au Ge Ge Ge Au, ×32, 25.75, +3.2
Ge Au Au Ge Ge Au Ge Ge Ge Au Au Au Au Au Ge Ge, Cm, ×16, 25.76, +3.0
Ge Au Au Au Ge Ge Ge Ge Au Au Au Au Ge Ge Ge Au, Cm, ×16, 25.75, +1.9
Ge Ge Ge Ge Ge Au Au Ge Ge Au Au Au Ge Au Au Au, ×32, 25.76, +5.2
Ge Au Au Ge Ge Au Au Ge Ge Ge Au Ge Au Ge Au Au, ×32, 25.76, +4.9
Au Ge Ge Au Au Au Ge Ge Au Ge Ge Au Au Ge Ge Au, Cm, ×16, 25.74, +3.9
Au Au Ge Ge Au Ge Ge Ge Au Au Ge Au Au Ge Ge Au, ×32, 25.77, +4.9
Au Au Au Au Ge Ge Ge Ge Au Ge Au Au Ge Ge Ge Au, ×32, 25.73, +2.2
Au Ge Au Ge Ge Au Au Ge Ge Ge Au Ge Au Au Ge Au, ×32, 25.76, +4.4
Ge Au Ge Au Ge Ge Au Ge Au Au Au Au Ge Ge Ge Au, ×32, 25.77, +4.3
Ge Au Au Au Ge Ge Ge Ge Au Au Ge Au Au Ge Ge Au, ×32, 25.76, +3.9
Au Au Au Ge Ge Ge Ge Ge Au Au Au Au Ge Ge Ge Au, ×32, 25.73, +2.4
Au Ge Ge Ge Au Ge Ge Ge Au Au Au Au Au Ge Ge Au, ×32, 25.76, +5.0
Ge Au Ge Au Au Ge Ge Ge Au Au Ge Au Au Ge Ge Au, Cm, ×16, 25.76, +4.5
Au Au Ge Ge Au Ge Ge Ge Au Au Au Au Ge Ge Ge Au, ×32, 25.77, +5.2
Au Au Ge Au Ge Ge Au Ge Au Ge Au Au Ge Ge Ge Au, ×32, 25.76, +4.3
Au Au Au Au Ge Ge Ge Ge Au Ge Ge Au Au Ge Ge Au, P-1, ×16, 25.74, +2.7
Ge Ge Ge Ge Au Au Ge Au Au Ge Ge Au Au Au Ge Au, ×32, 25.75, +4.5
Au Ge Ge Ge Ge Ge Au Au Au Ge Ge Au Au Ge Au Au, Cm, ×16, 25.77, +3.7
Au Au Au Au Ge Au Ge Ge Ge Au Ge Au Ge Ge Ge Au, Cm, ×16, 25.77, +4.6
Ge Ge Ge Ge Au Au Ge Ge Ge Ge Au Au Au Au Au Au, ×32, 25.76, +4.6
Au Ge Au Ge Au Ge Au Ge Au Ge Ge Au Au Ge Ge Au, ×32, 25.77, +5.1
Ge Au Ge Ge Ge Au Au Ge Ge Au Au Au Au Au Ge Ge, ×32, 25.75, +3.1
Au Ge Ge Ge Ge Au Au Au Ge Ge Ge Au Au Ge Au Au, ×32, 25.76, +4.6
Au Ge Ge Au Ge Au Au Ge Au Au Ge Au Ge Ge Ge Au, ×32, 25.77, +5.1
Au Ge Ge Ge Au Ge Au Ge Au Au Ge Au Au Ge Ge Au, ×32, 25.75, +4.2
Ge Ge Au Ge Ge Au Au Ge Ge Au Ge Au Ge Au Au Au, ×32, 25.76, +5.0
Ge Au Au Ge Ge Au Au Ge Ge Ge Au Au Au Au Ge Ge, Cm, ×16, 25.76, +3.0
Au Ge Au Au Au Ge Ge Ge Au Ge Ge Au Au Ge Ge Au, Cm, ×16, 25.74, +3.4
Au Au Ge Au Au Ge Au Ge Ge Ge Ge Au Au Ge Ge Au, ×32, 25.75, +4.3
Au Au Ge Au Ge Ge Ge Ge Au Au Ge Au Au Ge Ge Au, ×32, 25.75, +2.3
Ge Ge Ge Ge Au Au Au Au Ge Ge Ge Au Au Au Ge Au, Cm, ×16, 25.73, +3.3
Ge Ge Au Ge Ge Au Au Ge Ge Au Au Au Au Au Ge Ge, Cm, ×16, 25.76, +2.8
Ge Au Au Ge Ge Au Au Ge Ge Ge Ge Au Ge Au Au Au, ×32, 25.76, +4.2
Au Ge Ge Au Ge Au Ge Ge Au Au Au Au Ge Ge Ge Au, ×32, 25.75, +3.4
Ge Ge Ge Ge Au Au Au Ge Ge Ge Ge Au Au Au Au Au, ×32, 25.75, +3.1

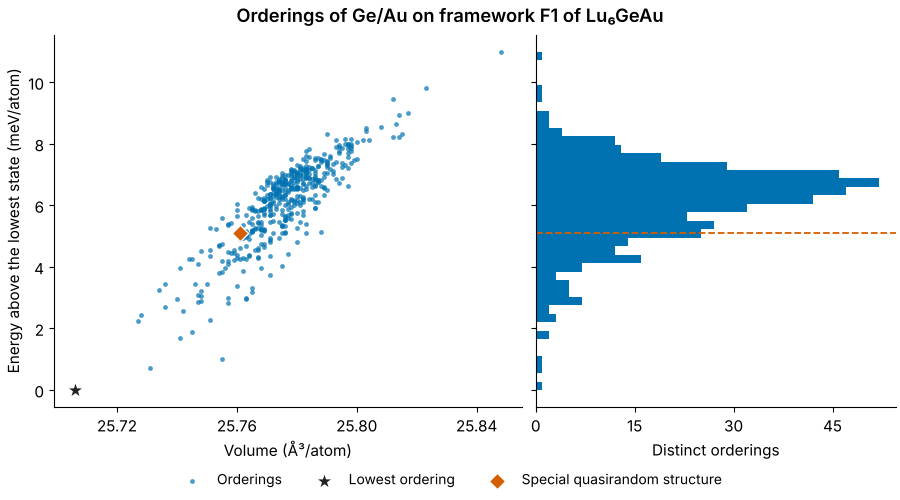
The 457 distinct orderings of Ge/Au in the 64-atom cell of framework F1 lie from 0.0 to +11.0 meV/atom once relaxed. The special quasirandom structure lies at +5.1. The mean over all arrangements is +6.1.
